# Absorption with the atoms in motion: Sr5Ge2Cl2, polymorph S1

The nominal charges in Sr5Ge2Cl2 are Sr +2, Ge -4 and Cl -1.

## Absorption with the atoms in motion, of Sr5Ge2Cl2 in polymorph S1

Structure: S3 (P21/c), 36 atoms

Displacing a supercell's atoms lets light drive transitions that the static crystal forbids, by momentum or by symmetry, and it shifts and smears the allowed ones. So the independent-particle spectrum of the main supercell of 72 atoms, from the calculation of the gap against temperature, is compared at rest and as displaced for 300 K. Each is VASP's, in r²SCAN+rVV10 at the held density, on a 3×3×2 mesh of 9 distinct wave vectors, with Gaussians of 0.1 eV. It is used up to 2.62 eV, within which the empty bands cover every transition. The density comes from one wave vector and the mesh need not have the crystal's symmetry, so directions that should be alike can differ a little.

### At rest

The least gap on the mesh is 0.5128 eV. VASP printed these diagonal components:

```
  frequency dependent IMAGINARY DIELECTRIC FUNCTION (independent particle, no local field effects) density-density
     E(ev)      X         Y         Z
    0.000000   -0.000000   -0.000000    0.000000
    0.100000    0.000001    0.000000    0.000009
    0.200000    0.000001    0.000016    0.000036
    0.300000    0.000002    0.003091    0.000019
    0.400000    0.001209    0.079762    0.000002
    0.500000    0.142226    0.302267    0.000078
    0.600000    2.271819    0.999355    0.001246
    0.700000    5.038327    4.378726    0.003971
    0.800000    3.871617    3.063970    0.048606
    0.900000    7.812464    0.528666    0.300345
    1.000000    9.078896    1.160481    0.551225
    1.100000   13.760852    4.099396    1.379002
    1.200000   12.036856    4.642221    2.022938
    1.300000    9.296524    3.641031    2.511109
    1.400000    7.970804    4.368943    4.707572
    1.500000   10.891430    6.537472    8.794431
    1.600000   12.412105   11.042043   12.466090
    1.700000   12.297175   12.521193   13.190974
    1.800000   12.979350    9.400609   15.263561
    1.900000   14.732911    9.605629   14.441170
    2.000000   12.646437   11.575231   12.058222
    2.100000   11.561209   12.948781   11.586530
    2.200000   10.997252   12.665705    9.812368
    2.300000    9.250152   10.035892   10.007172
    2.400000    7.644387    9.621597    9.248846
    2.500000    7.751673   10.248965    8.244801
    2.600000    7.998321    8.857800    8.324248
```

### At 300 K, pattern 1, forward

The least gap on the mesh is 0.5026 eV. VASP printed these diagonal components:

```
  frequency dependent IMAGINARY DIELECTRIC FUNCTION (independent particle, no local field effects) density-density
     E(ev)      X         Y         Z
    0.000000   -0.000000   -0.000000   -0.000000
    0.100000    0.000227    0.000174    0.000115
    0.200000    0.000171    0.000159    0.000177
    0.300000    0.004242    0.000335    0.000442
    0.400000    0.110748    0.024204    0.008014
    0.500000    1.062797    0.775325    0.026910
    0.600000    4.168180    4.284236    0.032610
    0.700000    4.514169    3.513745    0.040196
    0.800000    5.570624    0.704337    0.122901
    0.900000    8.640637    1.079478    0.417303
    1.000000    9.645398    2.812899    0.991443
    1.100000   10.469137    3.339152    1.565291
    1.200000   10.704158    3.554931    2.403346
    1.300000   10.441446    4.690305    4.403931
    1.400000   10.150694    6.377605    7.111952
    1.500000   11.007396    8.475285    9.657475
    1.600000   12.398800    9.374727   11.496121
    1.700000   12.505546    9.656245   13.180941
    1.800000   12.570746   10.233519   13.525410
    1.900000   12.713491   10.949491   13.098418
    2.000000   12.006809   11.404467   12.209186
    2.100000   10.974714   11.842555   11.393080
    2.200000   10.097633   11.589311   10.889151
    2.300000    9.608280   10.884403   10.132607
    2.400000    9.015547   10.155105    9.028675
    2.500000    8.309399    9.206175    8.431197
    2.600000    8.058798    8.624136    8.185734
```

### At 300 K, pattern 1, reversed

The least gap on the mesh is 0.3898 eV. VASP printed these diagonal components:

```
  frequency dependent IMAGINARY DIELECTRIC FUNCTION (independent particle, no local field effects) density-density
     E(ev)      X         Y         Z
    0.000000    0.000000   -0.000000    0.000000
    0.100000    0.000369    0.000190    0.003691
    0.200000    0.003120    0.005197    0.010159
    0.300000    0.042927    0.077478    0.007570
    0.400000    0.423707    0.173206    0.007908
    0.500000    3.219284    0.231848    0.013911
    0.600000    4.435339    2.074453    0.105026
    0.700000    3.496261    3.735588    0.405887
    0.800000    7.443530    1.717531    0.817673
    0.900000    7.432627    2.057366    1.053763
    1.000000    9.117964    2.730569    1.461356
    1.100000   11.007990    3.350084    2.400998
    1.200000   11.160927    4.046708    3.532678
    1.300000    9.949846    4.794976    4.767609
    1.400000    9.930375    6.310451    6.774674
    1.500000   11.113608    8.240871    9.107508
    1.600000   11.260026    9.865408   11.147222
    1.700000   11.414480    9.718564   13.369418
    1.800000   12.178951    9.472416   13.203451
    1.900000   12.101138   10.304973   12.332487
    2.000000   11.471912   11.275027   11.796572
    2.100000   10.893737   11.671985   10.653168
    2.200000    9.932710   11.529327   10.113399
    2.300000    9.189564   11.095589    9.675954
    2.400000    9.046049   10.636309    8.953698
    2.500000    8.602810    9.918368    8.741584
    2.600000    7.913661    9.100998    8.409825
```

### At 300 K, pattern 2, forward

The least gap on the mesh is 0.4815 eV. VASP printed these diagonal components:

```
  frequency dependent IMAGINARY DIELECTRIC FUNCTION (independent particle, no local field effects) density-density
     E(ev)      X         Y         Z
    0.000000   -0.000000   -0.000000   -0.000000
    0.100000    0.000052    0.000002    0.000249
    0.200000    0.000687    0.000130    0.001003
    0.300000    0.052358    0.012426    0.000831
    0.400000    0.724765    0.172922    0.001649
    0.500000    1.514905    0.439386    0.003176
    0.600000    2.308510    1.812942    0.007756
    0.700000    3.769212    3.728383    0.068864
    0.800000    3.891423    1.683291    0.313422
    0.900000    6.922919    1.517939    0.671140
    1.000000    8.104793    2.506256    1.196765
    1.100000   10.151247    3.589597    1.783138
    1.200000   10.596747    4.192638    2.649658
    1.300000   10.961011    4.767005    4.335140
    1.400000   10.849614    6.192593    6.834408
    1.500000   10.855791    8.179713    9.656201
    1.600000   11.652799    9.903342   11.563895
    1.700000   12.653051    9.910593   13.282411
    1.800000   12.856146   10.211601   13.343565
    1.900000   12.514259   11.171080   11.972375
    2.000000   11.957997   11.830592   11.190069
    2.100000   11.476617   12.223737   11.183263
    2.200000   10.918287   11.797492   10.959237
    2.300000    9.933621   10.536199   10.164735
    2.400000    8.820343    9.736354    9.145945
    2.500000    8.802802    9.373808    8.400137
    2.600000    8.395859    9.103993    8.067185
```

### At 300 K, pattern 2, reversed

The least gap on the mesh is 0.3182 eV. VASP printed these diagonal components:

```
  frequency dependent IMAGINARY DIELECTRIC FUNCTION (independent particle, no local field effects) density-density
     E(ev)      X         Y         Z
    0.000000   -0.000000   -0.000000   -0.000000
    0.100000    0.018209    0.000695    0.006520
    0.200000    0.494593    0.016634    0.024913
    0.300000    1.982102    0.067675    0.044554
    0.400000    2.430793    0.337050    0.022290
    0.500000    4.852806    3.206815    0.030391
    0.600000    3.044680    4.933150    0.189821
    0.700000    2.812016    1.628905    0.419171
    0.800000    6.162480    1.749168    0.754590
    0.900000    7.925152    2.862514    1.205562
    1.000000    8.287825    2.583369    1.539489
    1.100000   10.411735    3.279094    2.723471
    1.200000   10.611289    3.943300    4.176076
    1.300000   10.224835    4.932721    4.687638
    1.400000   10.515039    6.223608    6.255376
    1.500000   11.475686    7.678338    9.399016
    1.600000   12.056375    9.179627   11.788046
    1.700000   12.456172    9.911845   13.107524
    1.800000   12.406941    9.756793   13.277265
    1.900000   12.170124   10.313876   12.370538
    2.000000   11.623432   11.285078   11.391876
    2.100000   10.745225   11.585318   10.792093
    2.200000   10.200286   11.322177   10.032279
    2.300000    9.429433   10.456736    9.439218
    2.400000    8.644270    9.752283    9.050642
    2.500000    8.276747    9.661145    8.727421
    2.600000    7.735846    9.059634    8.309379
```

### The onset and the weight

VASP's data file has the same curves more finely. Averaged over the three directions, over steps of 0.02 eV, and over each pair of arrangements, they are:

```
E (eV), at rest, pattern 1, pattern 2
0.02 0.0000 0.0001 0.0002
0.04 0.0000 0.0002 0.0005
0.06 0.0000 0.0004 0.0010
0.08 0.0000 0.0005 0.0021
0.10 0.0000 0.0008 0.0044
0.12 0.0000 0.0011 0.0089
0.14 0.0000 0.0015 0.0173
0.16 0.0000 0.0019 0.0319
0.18 0.0000 0.0024 0.0555
0.20 0.0000 0.0032 0.0904
0.22 0.0000 0.0045 0.1373
0.24 0.0001 0.0066 0.1938
0.26 0.0002 0.0100 0.2546
0.28 0.0004 0.0151 0.3119
0.30 0.0011 0.0223 0.3592
0.32 0.0024 0.0318 0.3940
0.34 0.0049 0.0443 0.4218
0.36 0.0094 0.0614 0.4562
0.38 0.0166 0.0865 0.5158
0.40 0.0272 0.1261 0.6183
0.42 0.0416 0.1893 0.7735
0.44 0.0597 0.2876 0.9781
0.46 0.0819 0.4326 1.2148
0.48 0.1100 0.6331 1.4558
0.50 0.1496 0.8916 1.6715
0.52 0.2122 1.2018 1.8390
0.54 0.3164 1.5473 1.9494
0.56 0.4854 1.9025 2.0092
0.58 0.7417 2.2350 2.0360
0.60 1.0966 2.5113 2.0496
0.62 1.5398 2.7030 2.0631
0.64 2.0330 2.7953 2.0787
0.66 2.5116 2.7929 2.0891
0.68 2.8987 2.7207 2.0865
0.70 3.1281 2.6186 2.0710
0.72 3.1676 2.5301 2.0556
0.74 3.0339 2.4897 2.0637
0.76 2.7905 2.5141 2.1205
0.78 2.5284 2.6004 2.2421
0.80 2.3364 2.7307 2.4289
0.82 2.2715 2.8819 2.6639
0.84 2.3418 3.0342 2.9185
0.86 2.5088 3.1772 3.1604
0.88 2.7072 3.3118 3.3634
0.90 2.8765 3.4478 3.5144
0.92 2.9877 3.5991 3.6178
0.94 3.0572 3.7769 3.6933
0.96 3.1398 3.9851 3.7705
0.98 3.3046 4.2174 3.8793
1.00 3.6069 4.4594 4.0401
1.02 4.0644 4.6933 4.2578
1.04 4.6486 4.9041 4.5203
1.06 5.2918 5.0834 4.8029
1.08 5.9050 5.2313 5.0773
1.10 6.4016 5.3546 5.3203
1.12 6.7182 5.4635 5.5205
1.14 6.8298 5.5680 5.6795
1.16 6.7516 5.6747 5.8081
1.18 6.5315 5.7859 5.9205
1.20 6.2331 5.9005 6.0285
1.22 5.9181 6.0159 6.1389
1.24 5.6333 6.1308 6.2543
1.26 5.4059 6.2468 6.3762
1.28 5.2461 6.3699 6.5071
1.30 5.1534 6.5098 6.6528
1.32 5.1234 6.6778 6.8205
1.34 5.1536 6.8848 7.0175
1.36 5.2480 7.1379 7.2487
1.38 5.4200 7.4378 7.5150
1.40 5.6899 7.7777 7.8134
1.42 6.0786 8.1449 8.1381
1.44 6.5966 8.5236 8.4812
1.46 7.2355 8.8986 8.8348
1.48 7.9654 9.2592 9.1903
1.50 8.7408 9.5989 9.5400
1.52 9.5130 9.9153 9.8769
1.54 10.2421 10.2071 10.1957
1.56 10.9028 10.4729 10.4935
1.58 11.4812 10.7113 10.7691
1.60 11.9668 10.9221 11.0226
1.62 12.3465 11.1069 11.2531
1.64 12.6056 11.2689 11.4583
1.66 12.7360 11.4112 11.6345
1.68 12.7464 11.5350 11.7775
1.70 12.6672 11.6395 11.8847
1.72 12.5468 11.7227 11.9563
1.74 12.4403 11.7836 11.9955
1.76 12.3942 11.8241 12.0076
1.78 12.4327 11.8487 11.9988
1.80 12.5509 11.8639 11.9747
1.82 12.7159 11.8755 11.9399
1.84 12.8775 11.8874 11.8977
1.86 12.9847 11.9002 11.8507
1.88 13.0022 11.9114 11.8014
1.90 12.9214 11.9159 11.7522
1.92 12.7609 11.9078 11.7051
1.94 12.5584 11.8823 11.6615
1.96 12.3579 11.8369 11.6212
1.98 12.1970 11.7726 11.5834
2.00 12.0974 11.6934 11.5465
2.02 12.0601 11.6052 11.5092
2.04 12.0665 11.5133 11.4705
2.06 12.0844 11.4213 11.4295
2.08 12.0799 11.3301 11.3848
2.10 12.0287 11.2380 11.3338
2.12 11.9234 11.1421 11.2731
2.14 11.7717 11.0400 11.1991
2.16 11.5877 10.9303 11.1084
2.18 11.3820 10.8135 10.9991
2.20 11.1570 10.6918 10.8704
2.22 10.9097 10.5682 10.7230
2.24 10.6380 10.4458 10.5583
2.26 10.3474 10.3267 10.3790
2.28 10.0510 10.2112 10.1889
2.30 9.7662 10.0977 9.9934
2.32 9.5083 9.9830 9.7996
2.34 9.2865 9.8639 9.6156
2.36 9.1029 9.7385 9.4496
2.38 8.9550 9.6071 9.3078
2.40 8.8403 9.4726 9.1933
2.42 8.7586 9.3391 9.1050
2.44 8.7120 9.2104 9.0375
2.46 8.7007 9.0890 8.9824
2.48 8.7181 8.9755 8.9303
2.50 8.7478 8.8685 8.8730
2.52 8.7657 8.7661 8.8050
2.54 8.7478 8.6665 8.7248
2.56 8.6781 8.5689 8.6349
2.58 8.5554 8.4737 8.5400
2.60 8.3923 8.3826 8.4456
```

Each is summed from zero, a row standing for 0.01 eV on either side, and the table gives the photon energy by which the area reaches each value. Areas are used since the mesh leaves spikes in the curve itself.

| Area under ε₂ from zero (eV) | Reached at rest by (eV) | At 300 K, pattern 1 (eV) | At 300 K, pattern 2 (eV) | Shift (meV) |
| --- | --- | --- | --- | --- |
| 0.01 | 0.509 | 0.418 | 0.246 | −177 ± 86 |
| 0.03 | 0.569 | 0.475 | 0.312 | −175 ± 81 |
| 0.1 | 0.631 | 0.542 | 0.437 | −142 ± 53 |
| 0.3 | 0.707 | 0.630 | 0.562 | −111 ± 34 |
| 1 | 0.962 | 0.883 | 0.871 | −85 ± 6 |
| 3 | 1.330 | 1.280 | 1.278 | −51 ± 1 |

The area in each window, in eV, shows how the motion changes the absorption there.

| Window (eV) | At rest | At 300 K |
| --- | --- | --- |
| 0.0 to 0.5 | 0.0086 | 0.1154 ± 0.0672 |
| 0.5 to 1.0 | 1.1179 | 1.3462 ± 0.0538 |
| 1.0 to 1.5 | 2.9483 | 3.2542 ± 0.0001 |
| 1.5 to 2.0 | 6.0873 | 5.7242 ± 0.0089 |
| 2.0 to 2.5 | 5.2172 | 5.1699 ± 0.0088 |

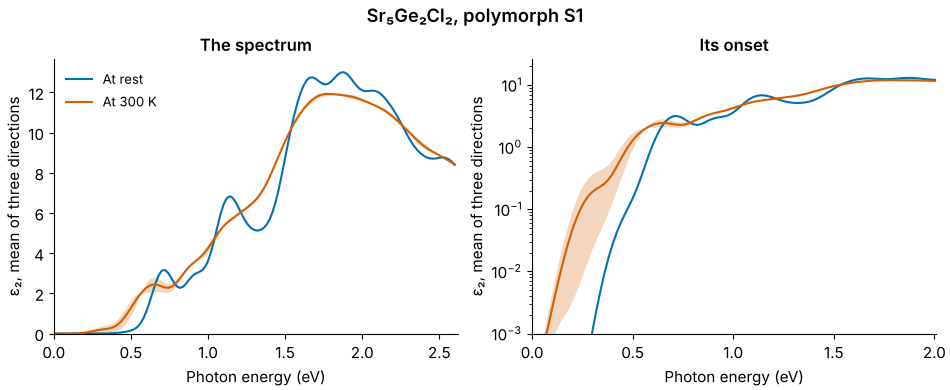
The imaginary part of the permittivity in a supercell of 72 atoms, at rest and displaced as at 300 K, on a linear and a logarithmic scale. The shading spans the two pairs of arrangements. Both curves have the same Gaussian smearing of 0.1 eV.

### Limits

The mesh's least gap at rest is 0.51 eV, against 0.40 eV at the wave vectors where the gap's shift is followed. A mesh this coarse can leave false peaks in either curve, and no finer one was tried.

The smallest areas can follow the smearing's tail and each arrangement's outermost levels, whose least gaps on the mesh are 0.50, 0.39, 0.48 and 0.32 eV. Those depend on the supercell's size, so these shifts aren't the gap's.

Electrons and holes don't interact, the gap is that of r²SCAN+rVV10, and spin–orbit coupling, thermal expansion and polar waves longer than the supercell are left out.

The bars are half the difference between two pairs of arrangements, and at least one in the last digit. They cover sampling alone, and two pairs can agree by chance.

The displacements are those of PET-MAD's harmonic phonons, and DFT's restoring work on them is 1.10 times the harmonic one.

### Wall time and hardware

VASP, r²SCAN+rVV10, self-consistent density and optical spectrum of a supercell of 72 atoms: 75 min of wall time in one run, on 60 virtual x86-64 CPUs of shared hosts, with one rank on each or on every other one
VASP, r²SCAN+rVV10, self-consistent density and optical spectrum of a supercell of 72 atoms: a median of 76 min of wall time each (57 to 93 over 4 runs, to the nearest minute), on 16 virtual x86-64 CPUs of shared hosts
